# The search for the structures of KAsPo3

The nominal charges in KAsPo3 are K +1, As +5 and Po -2. A search relaxed 11651 starts, in cells of up to 60 atoms, and found 900 distinct states, numbered from the lowest. These energies come from the open learned potential PET-MAD (pet-mad-s v1.6.0), an open potential that learned r²SCAN, not from DFT, and are for static structures at zero pressure. They are in meV per atom above the lowest state. A structure is given by its space group, its conventional cell in Å and degrees, and one atom of each site, with its Wyckoff position and fractional coordinates. Wave vectors and meshes refer to the primitive cell that was calculated, which isn't always the one printed. An atom's neighbours are those within 1.2 times the distance of its nearest, with each distance scaled by the two atoms' covalent radii, and any within the sum of those radii.

## The course of the search

Of the states, 3 lie within 5 meV/atom of the lowest, 11 within 10, 245 within 25, 528 within 50 and 900 within 100. After the first search, 3 more lineages each began from starts of their own, and then all were merged. Before the merger the first search ended at +15.5 meV/atom, and the others at +14.7, +11.3 and 0.0. No start reached the lowest state directly: it came from changing or reordering another, so a lower state may well exist. Within 50 meV/atom of it, starts reached 528 states, 303 of them only once and 37 twice. By the Chao1 estimate about 1204 more in that range were missed.

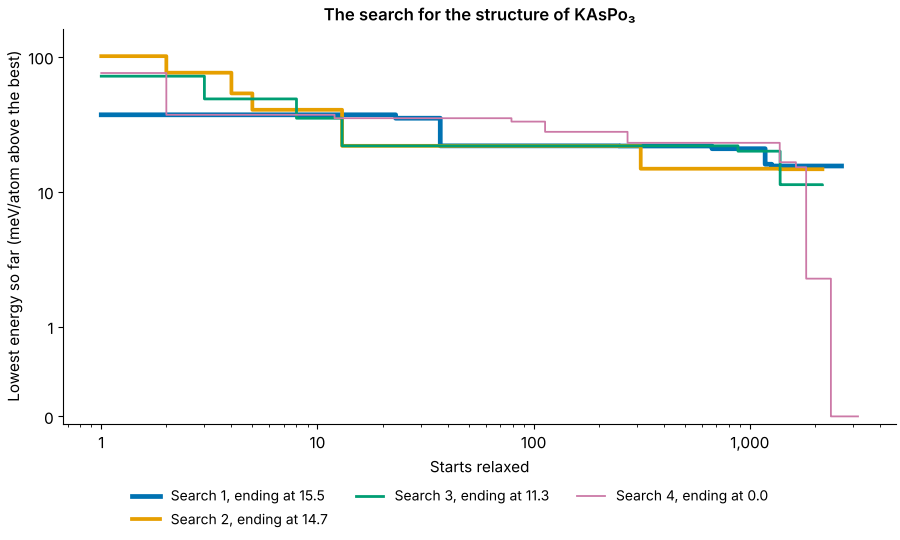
The lowest energy against the number of starts in 4 independent searches, which ended at 15.5, 14.7, 11.3 and 0.0 meV/atom above the lowest state. They were then merged, and 1,320 more starts, not shown, found nothing lower. The energy axis is linear up to 1 meV/atom and logarithmic above.

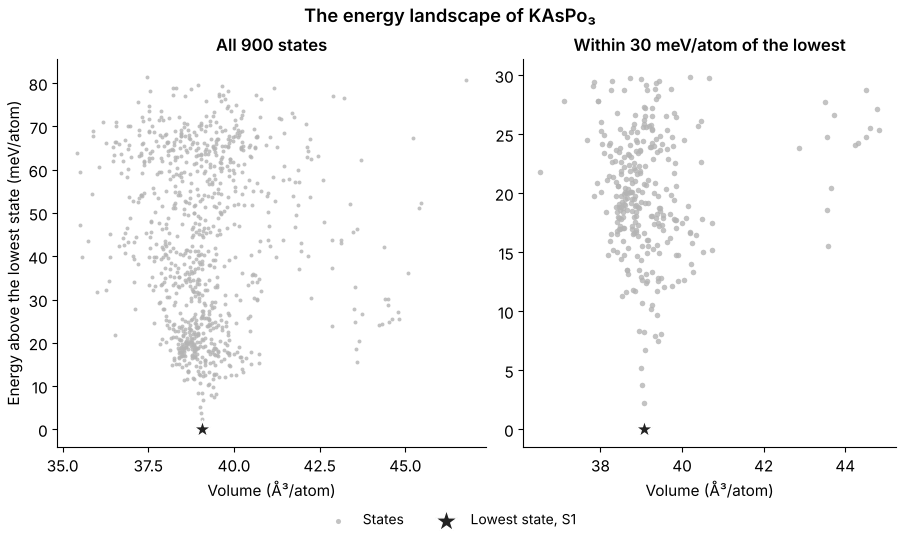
The energy and volume of the 900 states that the search relaxed fully, of which 300 lie within 30 meV/atom of the lowest. The lowest, S1, has space group P1 and 39.06 Å³/atom. Only the lower starts were followed to the end, so high states are under-counted.

## The low-lying structures

S1, with 30 atoms in the cell that was calculated:
P1; a 6.815, b 12.039, c 14.596, α 88.7, β 86.5, γ 78.6
K 0.612 0.434 0.312
K 0.725 0.198 0.016
K 0.947 0.101 0.645
K 0.058 0.864 0.349
K 0.282 0.768 0.978
K 0.390 0.531 0.683
Po 0.378 0.496 0.094
Po 0.965 0.135 0.234
Po 0.014 0.584 0.258
Po 0.209 0.244 0.914
Po 0.130 0.385 0.416
Po 0.328 0.045 0.072
Po 0.711 0.163 0.427
Po 0.299 0.802 0.567
Po 0.349 0.251 0.591
Po 0.542 0.910 0.247
Po 0.465 0.052 0.749
Po 0.661 0.711 0.405
Po 0.045 0.830 0.760
Po 0.632 0.469 0.901
Po 0.683 0.918 0.924
Po 0.875 0.576 0.581
Po 0.799 0.719 0.082
Po 0.994 0.378 0.739
As 0.066 0.403 0.049
As 0.276 0.228 0.280
As 0.398 0.069 0.382
As 0.610 0.895 0.613
As 0.732 0.736 0.716
As 0.944 0.562 0.947
K has 8 Po at 3.60–4.28 Å; As has 2 Po at 2.71–2.78 Å; As–As contacts of 2.44–2.45 Å; Po–Po contacts of 3.20–3.21 Å.
Volume 39.06 Å³/atom. Energy 0.0 meV/atom.
By those neighbours, the K polyhedra share corners and edges with one another and form a three-dimensional network; no two As share an anion. All the bonds between cations and anions together form a three-dimensional network.

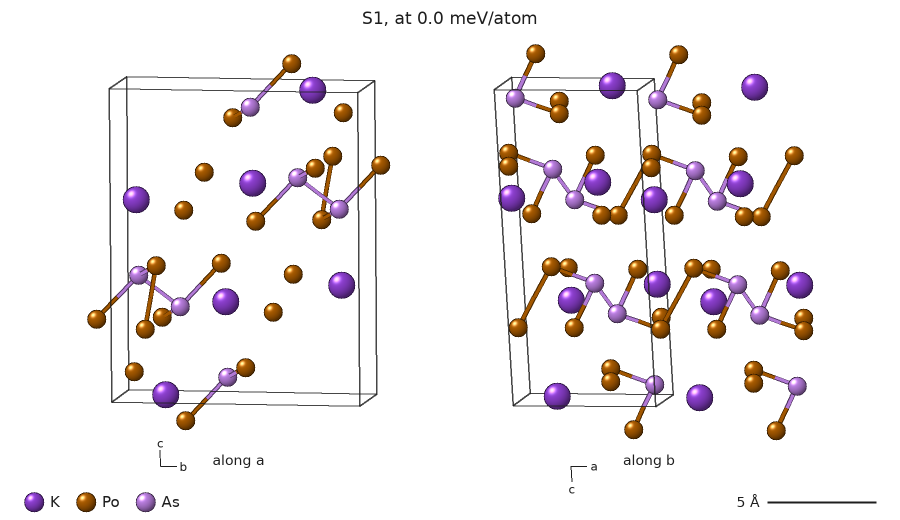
S1, at 0.0 meV/atom, seen along a (left) and along b (right), with its conventional cell outlined. The bonds of K are left out.

S2, with 10 atoms in the cell that was calculated:
P1; a 6.468, b 6.820, c 9.666, α 73.7, β 78.6, γ 74.4
K 0.685 0.049 0.261
K 0.325 0.922 0.795
Po 0.184 0.875 0.417
Po 0.827 0.098 0.639
Po 0.422 0.598 0.166
Po 0.074 0.451 0.850
Po 0.936 0.521 0.206
Po 0.589 0.373 0.891
As 0.188 0.470 0.555
As 0.824 0.504 0.502
K has 8 Po at 3.60–4.27 Å; As has 2 Po at 2.71–2.78 Å; As–As contacts of 2.45 Å; Po–Po contacts of 3.20 Å.
Volume 39.07 Å³/atom. Energy +2.3 meV/atom.
By those neighbours, the K polyhedra share corners and edges with one another and form a three-dimensional network; no two As share an anion. All the bonds between cations and anions together form a three-dimensional network.

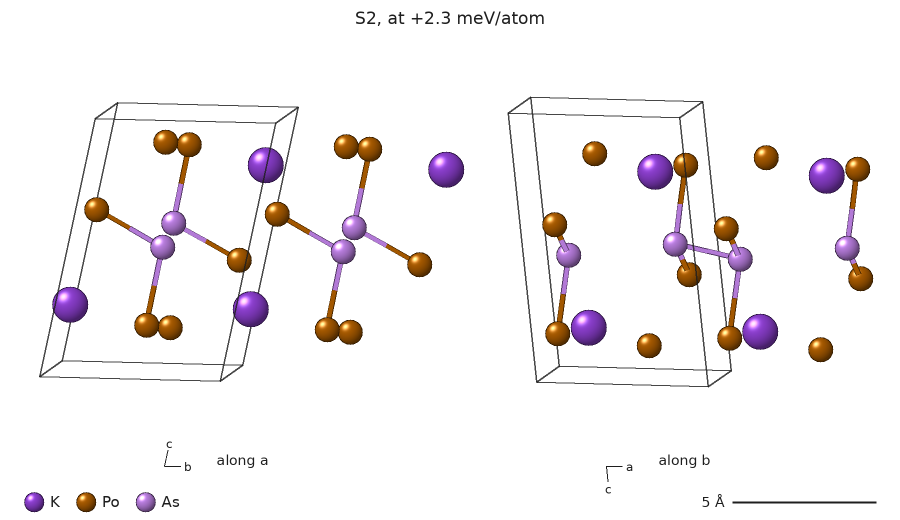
S2, at +2.3 meV/atom, seen along a (left) and along b (right), with its conventional cell outlined. The bonds of K are left out.

S3, with 10 atoms in the cell that was calculated:
P1; a 6.476, b 6.804, c 9.661, α 73.8, β 78.8, γ 74.2
K 0.678 0.065 0.260
K 0.319 0.938 0.792
Po 0.178 0.889 0.416
Po 0.819 0.114 0.638
Po 0.415 0.614 0.165
Po 0.067 0.467 0.849
Po 0.930 0.536 0.204
Po 0.582 0.387 0.890
As 0.181 0.482 0.554
As 0.817 0.519 0.499
K has 8 Po at 3.60–4.26 Å; As has 2 Po at 2.71–2.78 Å; As–As contacts of 2.45 Å; Po–Po contacts of 3.21 Å.
Volume 39.02 Å³/atom. Energy +3.8 meV/atom.
By those neighbours, the K polyhedra share corners and edges with one another and form a three-dimensional network; no two As share an anion. All the bonds between cations and anions together form a three-dimensional network.

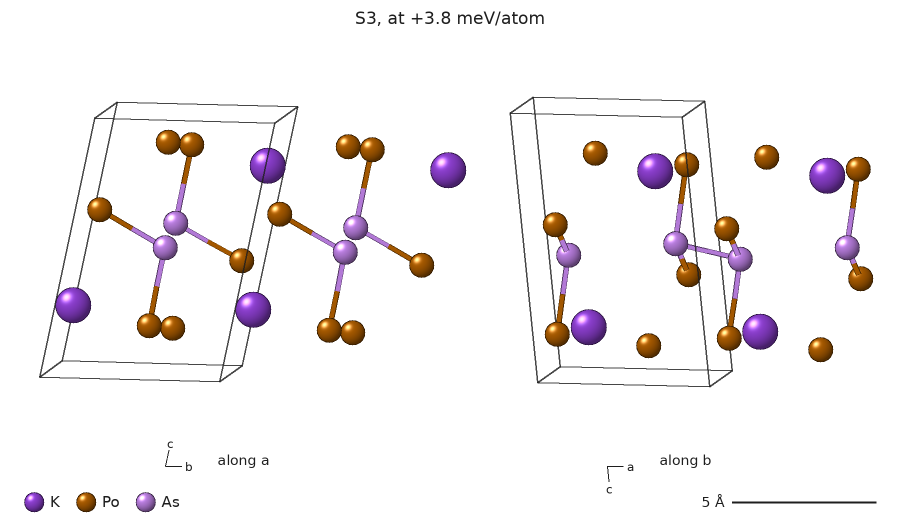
S3, at +3.8 meV/atom, seen along a (left) and along b (right), with its conventional cell outlined. The bonds of K are left out.

S4, with 30 atoms in the cell that was calculated:
P1; a 6.478, b 10.055, c 18.080, α 95.7, β 90.1, γ 93.3
K 0.782 0.822 0.116
K 0.868 0.764 0.573
K 0.138 0.168 0.436
K 0.230 0.111 0.891
K 0.431 0.500 0.770
K 0.572 0.430 0.241
Po 0.623 0.006 0.433
Po 0.086 0.594 0.247
Po 0.730 0.086 0.258
Po 0.504 0.572 0.433
Po 0.227 0.029 0.241
Po 0.007 0.520 0.421
Po 0.919 0.338 0.763
Po 0.383 0.924 0.577
Po 0.997 0.411 0.588
Po 0.781 0.903 0.768
Po 0.501 0.360 0.577
Po 0.279 0.844 0.751
Po 0.260 0.673 0.091
Po 0.751 0.256 0.919
Po 0.245 0.748 0.915
Po 0.271 0.234 0.092
Po 0.738 0.696 0.917
Po 0.766 0.184 0.095
As 0.545 0.779 0.341
As 0.179 0.826 0.335
As 0.828 0.106 0.674
As 0.462 0.152 0.668
As 0.317 0.444 0.001
As 0.695 0.487 0.008
K has 7 or 8 Po at 3.52–4.31 Å (uncounted ones from 4.40); As has 2 Po at 2.71–2.81 Å; As–As contacts of 2.45–2.47 Å; Po–Po contacts of 3.19–3.23 Å.
Volume 39.00 Å³/atom. Energy +5.2 meV/atom.
By those neighbours, the K polyhedra share corners and edges with one another and form a three-dimensional network; no two As share an anion. All the bonds between cations and anions together form a three-dimensional network.

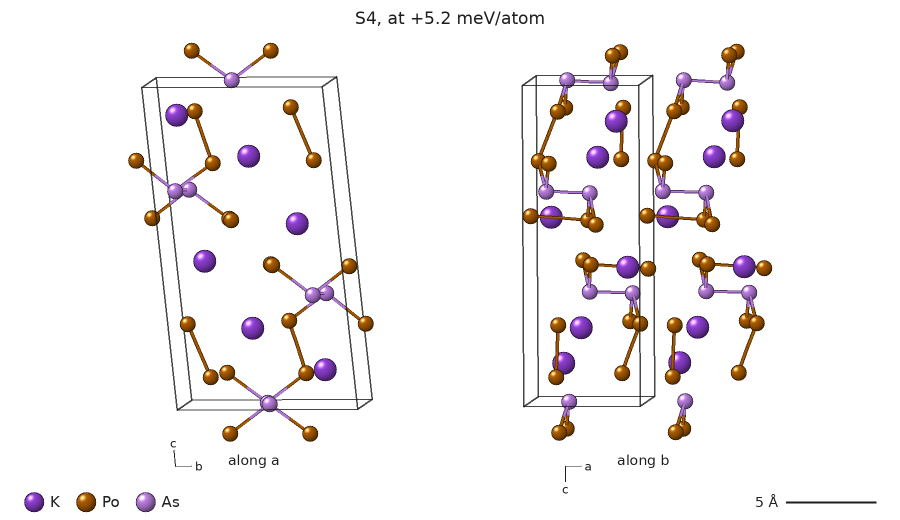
S4, at +5.2 meV/atom, seen along a (left) and along b (right), with its conventional cell outlined. The bonds of K are left out.

S5, with 20 atoms in the cell that was calculated:
P1; a 6.486, b 9.696, c 13.198, α 104.0, β 94.8, γ 101.4
K 0.931 0.270 0.977
K 0.720 0.804 0.539
K 0.314 0.271 0.479
K 0.102 0.811 0.040
Po 0.879 0.429 0.565
Po 0.548 0.665 0.951
Po 0.740 0.183 0.701
Po 0.143 0.869 0.778
Po 0.260 0.225 0.743
Po 0.655 0.911 0.812
Po 0.485 0.412 0.068
Po 0.156 0.648 0.453
Po 0.383 0.166 0.207
Po 0.774 0.852 0.275
Po 0.893 0.208 0.240
Po 0.297 0.894 0.317
As 0.033 0.573 0.769
As 0.382 0.519 0.748
As 0.654 0.558 0.271
As 0.002 0.504 0.249
K has 6 or 8 Po at 3.57–4.21 Å; As has 2 Po at 2.71–2.79 Å; As–As contacts of 2.45 Å; Po–Po contacts of 3.18–3.23 Å.
Volume 39.09 Å³/atom. Energy +6.7 meV/atom.
By those neighbours, the K polyhedra share corners and edges with one another and form a three-dimensional network; no two As share an anion. All the bonds between cations and anions together form a three-dimensional network.

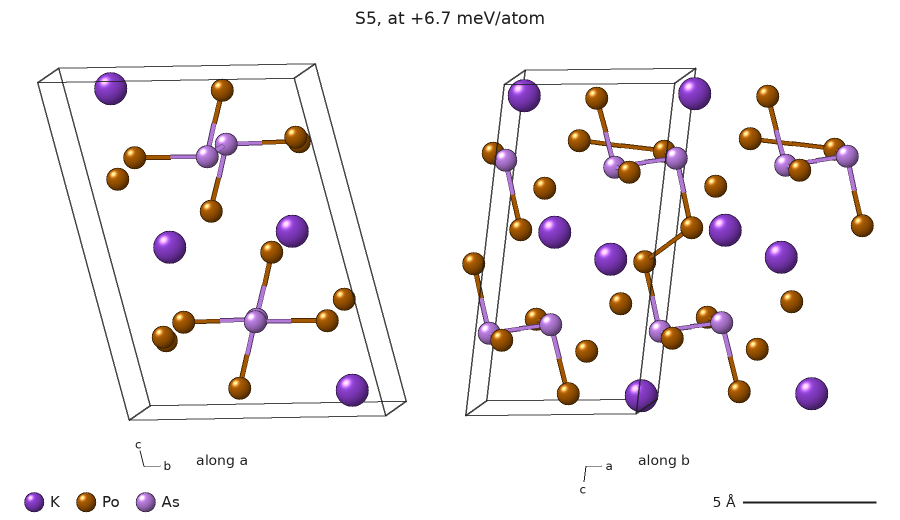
S5, at +6.7 meV/atom, seen along a (left) and along b (right), with its conventional cell outlined. The bonds of K are left out.

S6, with 60 atoms in the cell that was calculated:
P1; a 6.870, b 12.189, c 28.940, α 89.5, β 87.3, γ 77.6
K 0.606 0.435 0.159
K 0.725 0.198 0.006
K 0.020 0.095 0.318
K 0.054 0.857 0.170
K 0.285 0.773 0.490
K 0.319 0.538 0.341
K 0.613 0.433 0.654
K 0.728 0.195 0.501
K 0.948 0.099 0.821
K 0.055 0.865 0.672
K 0.284 0.766 0.988
K 0.390 0.531 0.839
Po 0.379 0.497 0.046
Po 0.965 0.135 0.117
Po 0.008 0.580 0.128
Po 0.208 0.242 0.453
Po 0.128 0.387 0.208
Po 0.331 0.046 0.034
Po 0.714 0.163 0.214
Po 0.308 0.800 0.280
Po 0.373 0.258 0.294
Po 0.536 0.913 0.123
Po 0.524 0.067 0.372
Po 0.643 0.714 0.199
Po 0.035 0.833 0.380
Po 0.627 0.467 0.446
Po 0.699 0.915 0.461
Po 0.817 0.565 0.290
Po 0.801 0.718 0.040
Po 0.970 0.373 0.367
Po 0.377 0.494 0.543
Po 0.964 0.133 0.614
Po 0.011 0.584 0.627
Po 0.207 0.244 0.956
Po 0.132 0.385 0.705
Po 0.332 0.050 0.533
Po 0.714 0.162 0.710
Po 0.298 0.800 0.782
Po 0.341 0.252 0.794
Po 0.538 0.911 0.621
Po 0.467 0.052 0.872
Po 0.666 0.711 0.700
Po 0.045 0.829 0.878
Po 0.629 0.468 0.950
Po 0.677 0.920 0.961
Po 0.872 0.577 0.789
Po 0.802 0.716 0.538
Po 0.000 0.378 0.867
As 0.069 0.404 0.024
As 0.274 0.227 0.139
As 0.400 0.072 0.192
As 0.744 0.892 0.318
As 0.593 0.739 0.343
As 0.940 0.558 0.469
As 0.066 0.403 0.521
As 0.273 0.225 0.637
As 0.401 0.071 0.689
As 0.608 0.892 0.804
As 0.734 0.737 0.857
As 0.941 0.559 0.972
K has 7 or 8 Po at 3.49–4.33 Å; As has 2 Po at 2.71–2.78 Å; As–As contacts of 2.42–2.45 Å; Po–Po contacts of 3.17–3.24 Å.
Volume 39.40 Å³/atom. Energy +7.5 meV/atom.
By those neighbours, the K polyhedra share corners and edges with one another and form a three-dimensional network; no two As share an anion. All the bonds between cations and anions together form a three-dimensional network.

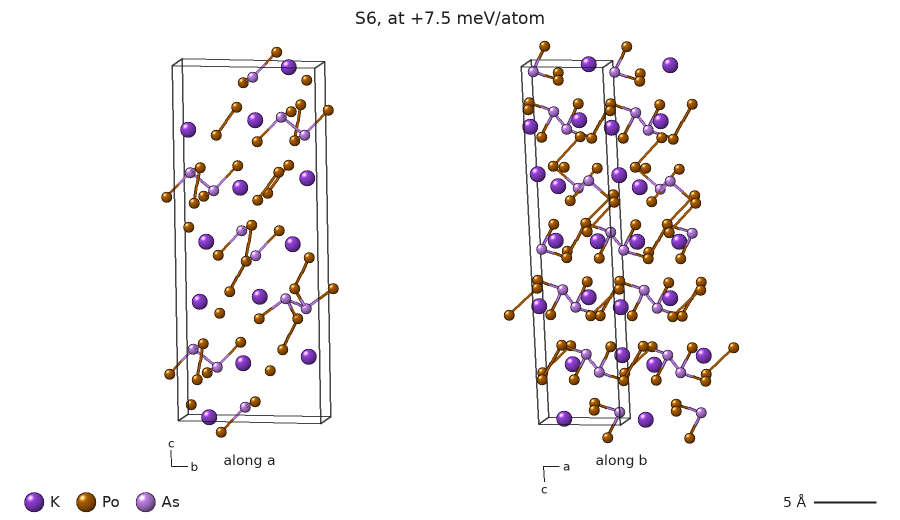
S6, at +7.5 meV/atom, seen along a (left) and along b (right), with its conventional cell outlined. The bonds of K are left out.

S7, with 10 atoms in the cell that was calculated:
P1; a 6.503, b 7.145, c 9.784, α 99.9, β 102.5, γ 112.5
K 0.085 0.030 0.758
K 0.899 0.914 0.214
Po 0.468 0.854 0.607
Po 0.516 0.093 0.360
Po 0.490 0.578 0.849
Po 0.040 0.438 0.162
Po 0.943 0.504 0.806
Po 0.497 0.367 0.119
As 0.157 0.447 0.457
As 0.829 0.498 0.512
K has 6 Po at 3.57–3.83 Å; As has 2 Po at 2.72–2.81 Å; As–As contacts of 2.45 Å; Po–Po contacts of 3.19 Å.
Volume 39.33 Å³/atom. Energy +7.9 meV/atom.
By those neighbours, the K polyhedra share corners and edges with one another and form sheets; no two As share an anion. All the bonds between cations and anions together form a three-dimensional network.

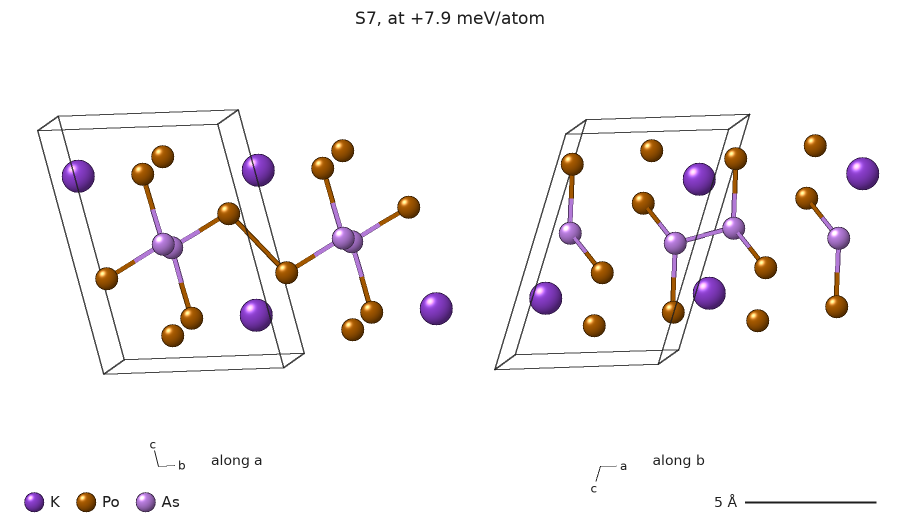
S7, at +7.9 meV/atom, seen along a (left) and along b (right), with its conventional cell outlined. The bonds of K are left out.

S8, with 60 atoms in the cell that was calculated:
P1; a 12.186, b 13.743, c 15.733, α 67.1, β 85.2, γ 77.3
K 0.434 0.471 0.682
K 0.182 0.360 0.975
K 0.098 0.799 0.348
K 0.860 0.211 0.649
K 0.776 0.650 0.022
K 0.525 0.539 0.315
K 0.434 0.969 0.679
K 0.212 0.855 0.979
K 0.101 0.300 0.343
K 0.857 0.711 0.654
K 0.747 0.155 0.017
K 0.524 0.041 0.318
Po 0.475 0.238 0.899
Po 0.133 0.603 0.761
Po 0.584 0.138 0.740
Po 0.236 0.546 0.083
Po 0.381 0.276 0.584
Po 0.033 0.195 0.925
Po 0.160 0.569 0.569
Po 0.799 0.439 0.427
Po 0.247 0.469 0.408
Po 0.905 0.400 0.749
Po 0.054 0.610 0.248
Po 0.712 0.541 0.589
Po 0.825 0.405 0.236
Po 0.483 0.771 0.098
Po 0.927 0.814 0.072
Po 0.578 0.734 0.413
Po 0.723 0.465 0.914
Po 0.374 0.872 0.257
Po 0.506 0.736 0.903
Po 0.129 0.100 0.763
Po 0.578 0.651 0.736
Po 0.231 0.053 0.076
Po 0.381 0.779 0.579
Po 0.046 0.702 0.924
Po 0.159 0.073 0.569
Po 0.800 0.935 0.428
Po 0.246 0.970 0.401
Po 0.911 0.902 0.752
Po 0.047 0.109 0.245
Po 0.713 0.039 0.596
Po 0.829 0.909 0.233
Po 0.453 0.274 0.093
Po 0.912 0.308 0.073
Po 0.577 0.231 0.418
Po 0.728 0.957 0.920
Po 0.381 0.359 0.261
As 0.401 0.052 0.946
As 0.222 0.277 0.720
As 0.067 0.393 0.615
As 0.893 0.615 0.383
As 0.738 0.731 0.278
As 0.559 0.955 0.052
As 0.401 0.483 0.972
As 0.225 0.781 0.717
As 0.068 0.897 0.614
As 0.892 0.110 0.384
As 0.736 0.226 0.282
As 0.557 0.527 0.024
K has 7 or 8 Po at 3.54–4.31 Å (uncounted ones from 4.39); As has 2 Po at 2.70–2.80 Å; As–As contacts of 2.41–2.45 Å; Po–Po contacts of 3.19–3.21 Å.
Volume 39.47 Å³/atom. Energy +8.1 meV/atom.
By those neighbours, the K polyhedra share corners and edges with one another and form a three-dimensional network; no two As share an anion. All the bonds between cations and anions together form a three-dimensional network.

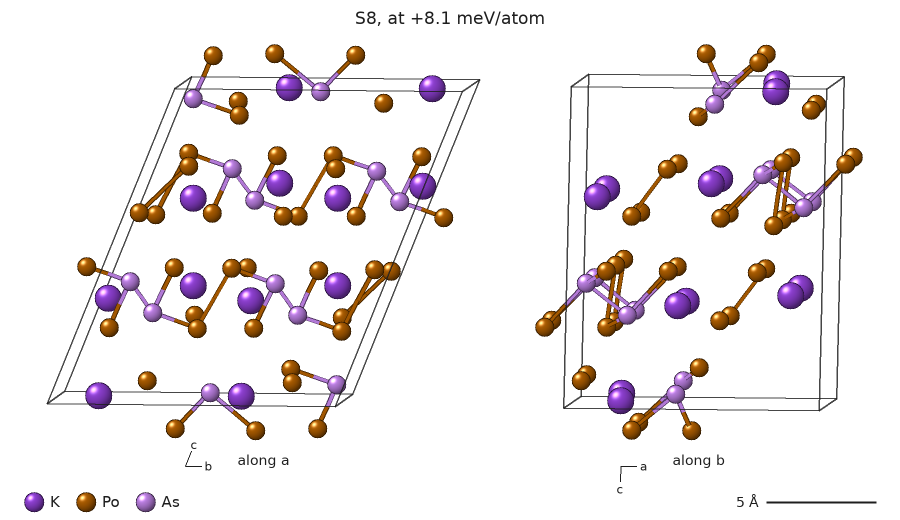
S8, at +8.1 meV/atom, seen along a (left) and along b (right), with its conventional cell outlined. The bonds of K are left out.

S9, with 30 atoms in the cell that was calculated:
P1; a 6.488, b 10.033, c 18.282, α 83.6, β 86.2, γ 83.0
K 0.241 0.834 0.897
K 0.117 0.756 0.425
K 0.844 0.166 0.564
K 0.811 0.115 0.109
K 0.544 0.523 0.246
K 0.412 0.447 0.776
Po 0.378 0.011 0.581
Po 0.880 0.597 0.754
Po 0.361 0.092 0.755
Po 0.380 0.573 0.580
Po 0.872 0.036 0.761
Po 0.884 0.528 0.580
Po 0.067 0.352 0.242
Po 0.592 0.927 0.429
Po 0.934 0.422 0.417
Po 0.221 0.913 0.239
Po 0.437 0.366 0.433
Po 0.723 0.857 0.255
Po 0.775 0.682 0.918
Po 0.278 0.267 0.090
Po 0.773 0.752 0.092
Po 0.786 0.244 0.910
Po 0.278 0.707 0.091
Po 0.297 0.187 0.917
As 0.315 0.783 0.671
As 0.935 0.831 0.667
As 0.148 0.120 0.332
As 0.510 0.161 0.340
As 0.720 0.449 0.004
As 0.340 0.497 0.000
K has 6 to 8 Po at 3.53–4.21 Å; As has 2 Po at 2.72–2.80 Å; As–As contacts of 2.45–2.46 Å; Po–Po contacts of 3.18–3.21 Å.
Volume 39.08 Å³/atom. Energy +8.3 meV/atom.
By those neighbours, the K polyhedra share corners and edges with one another and form a three-dimensional network; no two As share an anion. All the bonds between cations and anions together form a three-dimensional network.

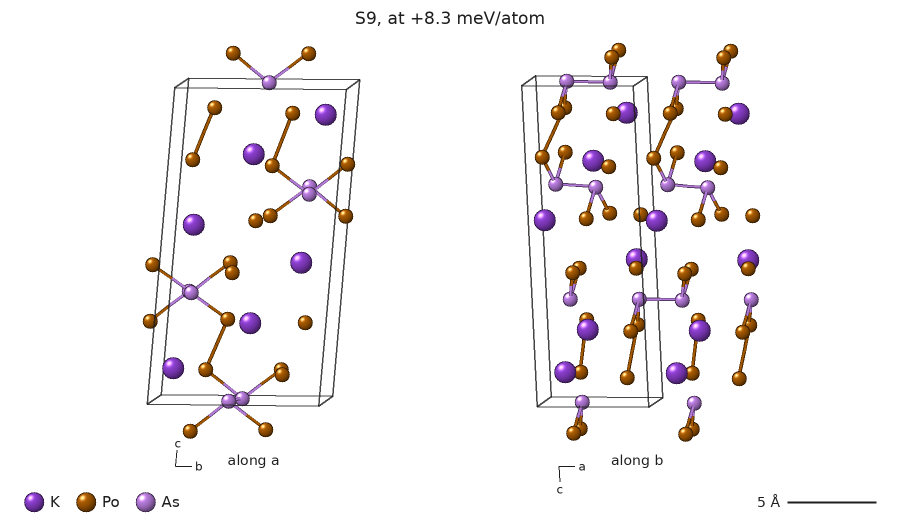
S9, at +8.3 meV/atom, seen along a (left) and along b (right), with its conventional cell outlined. The bonds of K are left out.

S10, with 30 atoms in the cell that was calculated:
P1; a 6.478, b 12.990, c 14.154, α 93.5, β 95.7, γ 98.6
K 0.888 0.191 0.065
K 0.166 0.813 0.949
K 0.209 0.504 0.727
K 0.494 0.177 0.622
K 0.533 0.868 0.398
K 0.812 0.489 0.283
Po 0.755 0.564 0.835
Po 0.287 0.456 0.173
Po 0.781 0.305 0.847
Po 0.790 0.708 0.128
Po 0.292 0.301 0.888
Po 0.308 0.712 0.171
Po 0.055 0.884 0.506
Po 0.645 0.797 0.840
Po 0.974 0.627 0.518
Po 0.221 0.034 0.799
Po 0.482 0.647 0.549
Po 0.729 0.053 0.830
Po 0.414 0.226 0.174
Po 0.946 0.116 0.512
Po 0.396 0.969 0.178
Po 0.412 0.379 0.461
Po 0.913 0.972 0.220
Po 0.922 0.374 0.503
As 0.722 0.519 0.018
As 0.338 0.496 0.989
As 0.167 0.842 0.689
As 0.535 0.839 0.658
As 0.365 0.186 0.357
As 0.981 0.162 0.329
K has 7 Po at 3.54–4.09 Å; As has 2 Po at 2.71–2.81 Å; As–As contacts of 2.45–2.47 Å; Po–Po contacts of 3.20–3.24 Å.
Volume 38.94 Å³/atom. Energy +8.3 meV/atom.
By those neighbours, the K polyhedra share corners and edges with one another and form a three-dimensional network; no two As share an anion. All the bonds between cations and anions together form a three-dimensional network.

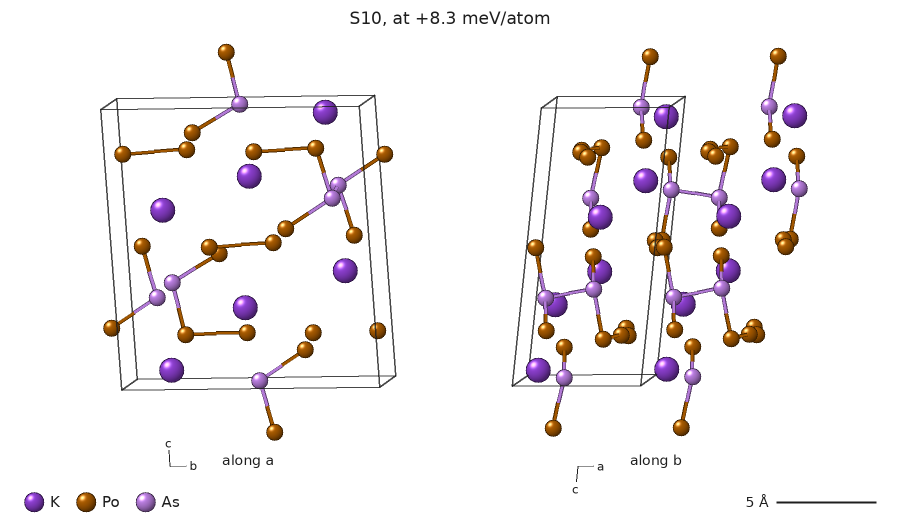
S10, at +8.3 meV/atom, seen along a (left) and along b (right), with its conventional cell outlined. The bonds of K are left out.

S11, with 60 atoms in the cell that was calculated:
P1; a 6.472, b 20.051, c 20.268, α 64.3, β 86.0, γ 87.6
K 0.218 0.124 0.351
K 0.147 0.567 0.084
K 0.862 0.433 0.864
K 0.792 0.899 0.609
K 0.575 0.760 0.877
K 0.438 0.230 0.098
K 0.227 0.114 0.855
K 0.141 0.580 0.591
K 0.842 0.444 0.363
K 0.771 0.882 0.114
K 0.567 0.775 0.381
K 0.430 0.244 0.593
Po 0.380 0.434 0.785
Po 0.924 0.247 0.172
Po 0.272 0.256 0.914
Po 0.483 0.421 0.066
Po 0.775 0.239 0.893
Po 0.982 0.416 0.046
Po 0.090 0.764 0.789
Po 0.620 0.577 0.173
Po 0.993 0.585 0.908
Po 0.257 0.758 0.064
Po 0.493 0.572 0.892
Po 0.765 0.741 0.050
Po 0.743 0.091 0.290
Po 0.267 0.919 0.673
Po 0.776 0.913 0.917
Po 0.735 0.087 0.072
Po 0.283 0.915 0.892
Po 0.239 0.092 0.046
Po 0.362 0.431 0.278
Po 0.914 0.246 0.674
Po 0.274 0.260 0.415
Po 0.491 0.433 0.569
Po 0.779 0.246 0.392
Po 0.987 0.423 0.550
Po 0.091 0.761 0.294
Po 0.621 0.578 0.675
Po 0.981 0.593 0.415
Po 0.231 0.773 0.570
Po 0.483 0.588 0.397
Po 0.736 0.756 0.553
Po 0.753 0.087 0.794
Po 0.249 0.921 0.175
Po 0.762 0.922 0.420
Po 0.739 0.097 0.572
Po 0.268 0.926 0.394
Po 0.245 0.098 0.546
As 0.454 0.336 0.218
As 0.819 0.335 0.242
As 0.176 0.677 0.718
As 0.542 0.666 0.744
As 0.686 0.001 0.224
As 0.309 0.012 0.242
As 0.455 0.342 0.720
As 0.823 0.333 0.745
As 0.272 0.642 0.203
As 0.450 0.705 0.259
As 0.698 0.002 0.722
As 0.318 0.007 0.741
K has 7 to 9 Po at 3.51–4.33 Å; As has 2 Po at 2.71–2.81 Å; As–As contacts of 2.42–2.47 Å; Po–Po contacts of 3.18–3.23 Å.
Volume 39.39 Å³/atom. Energy +9.7 meV/atom.
By those neighbours, the K polyhedra share corners and edges with one another and form a three-dimensional network; no two As share an anion. All the bonds between cations and anions together form a three-dimensional network.

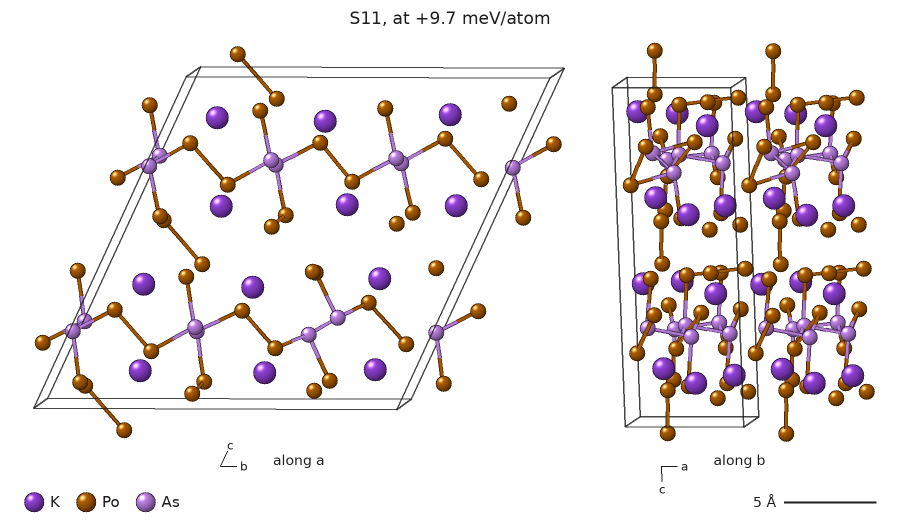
S11, at +9.7 meV/atom, seen along a (left) and along b (right), with its conventional cell outlined. The bonds of K are left out.

S12, with 20 atoms in the cell that was calculated:
P1; a 6.499, b 9.782, c 13.242, α 72.9, β 85.4, γ 77.3
K 0.045 0.270 0.020
K 0.421 0.811 0.460
K 0.546 0.270 0.520
K 0.921 0.811 0.960
Po 0.018 0.417 0.431
Po 0.449 0.665 0.050
Po 0.177 0.175 0.294
Po 0.802 0.863 0.223
Po 0.666 0.220 0.258
Po 0.290 0.907 0.187
Po 0.518 0.417 0.931
Po 0.949 0.665 0.550
Po 0.677 0.175 0.794
Po 0.301 0.862 0.723
Po 0.166 0.220 0.758
Po 0.790 0.907 0.687
As 0.911 0.567 0.228
As 0.556 0.515 0.253
As 0.410 0.567 0.728
As 0.055 0.515 0.753
K has 6 Po at 3.56–3.83 Å; As has 2 Po at 2.72–2.80 Å; As–As contacts of 2.45 Å; Po–Po contacts of 3.19 Å.
Volume 39.25 Å³/atom. Energy +10.2 meV/atom.
By those neighbours, the K polyhedra share corners and edges with one another and form sheets; no two As share an anion. All the bonds between cations and anions together form a three-dimensional network.

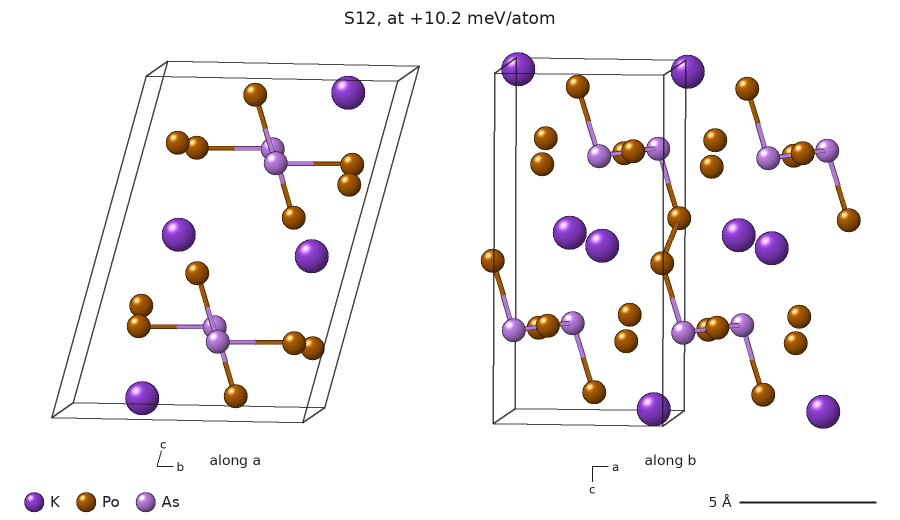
S12, at +10.2 meV/atom, seen along a (left) and along b (right), with its conventional cell outlined. The bonds of K are left out.

S13, with 60 atoms in the cell that was calculated:
P1; a 6.853, b 12.016, c 29.196, α 89.8, β 87.4, γ 78.7
K 0.603 0.447 0.155
K 0.724 0.210 0.006
K 0.971 0.094 0.320
K 0.054 0.875 0.164
K 0.283 0.771 0.496
K 0.366 0.554 0.340
K 0.610 0.439 0.654
K 0.732 0.200 0.505
K 0.944 0.109 0.821
K 0.052 0.871 0.674
K 0.284 0.777 0.985
K 0.391 0.540 0.839
Po 0.387 0.510 0.043
Po 0.960 0.149 0.114
Po 0.016 0.589 0.127
Po 0.212 0.249 0.454
Po 0.125 0.396 0.206
Po 0.330 0.055 0.032
Po 0.708 0.175 0.211
Po 0.320 0.816 0.269
Po 0.355 0.258 0.292
Po 0.535 0.923 0.119
Po 0.479 0.069 0.370
Po 0.668 0.726 0.199
Po 0.021 0.832 0.391
Po 0.632 0.471 0.448
Po 0.672 0.921 0.461
Po 0.860 0.577 0.290
Po 0.806 0.729 0.039
Po 0.986 0.389 0.368
Po 0.381 0.497 0.545
Po 0.953 0.137 0.617
Po 0.010 0.592 0.628
Po 0.205 0.254 0.954
Po 0.131 0.392 0.706
Po 0.322 0.058 0.534
Po 0.709 0.169 0.711
Po 0.297 0.808 0.782
Po 0.340 0.260 0.794
Po 0.530 0.917 0.621
Po 0.466 0.061 0.873
Po 0.660 0.718 0.700
Po 0.044 0.840 0.878
Po 0.632 0.478 0.948
Po 0.680 0.929 0.960
Po 0.870 0.585 0.788
Po 0.802 0.722 0.541
Po 0.000 0.387 0.867
As 0.073 0.415 0.022
As 0.274 0.240 0.137
As 0.395 0.082 0.188
As 0.841 0.802 0.313
As 0.497 0.843 0.348
As 0.945 0.564 0.473
As 0.066 0.405 0.523
As 0.266 0.232 0.638
As 0.394 0.076 0.689
As 0.608 0.902 0.805
As 0.732 0.745 0.856
As 0.946 0.571 0.971
K has 7 or 8 Po at 3.54–4.29 Å (uncounted ones from 4.31); As has 2 Po at 2.69–2.78 Å; As–As contacts of 2.44–2.49 Å; Po–Po contacts of 3.09–3.23 Å.
Volume 39.26 Å³/atom. Energy +10.5 meV/atom.
By those neighbours, the K polyhedra share corners and edges with one another and form a three-dimensional network; no two As share an anion. All the bonds between cations and anions together form a three-dimensional network.

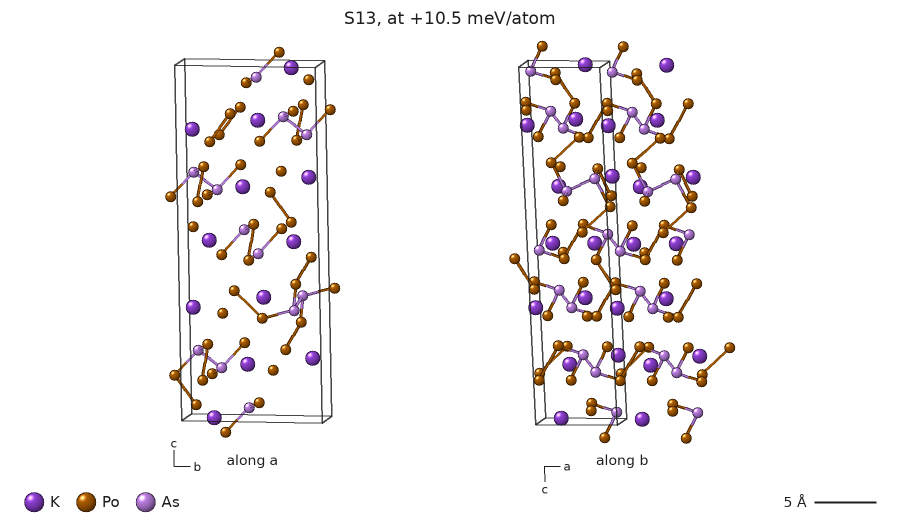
S13, at +10.5 meV/atom, seen along a (left) and along b (right), with its conventional cell outlined. The bonds of K are left out.

S14, with 30 atoms in the cell that was calculated:
P1; a 6.496, b 10.008, c 18.270, α 83.6, β 86.3, γ 83.1
K 0.239 0.832 0.896
K 0.106 0.757 0.426
K 0.833 0.165 0.564
K 0.808 0.114 0.109
K 0.533 0.523 0.247
K 0.403 0.445 0.777
Po 0.367 0.010 0.583
Po 0.871 0.594 0.755
Po 0.350 0.092 0.755
Po 0.365 0.569 0.582
Po 0.861 0.034 0.762
Po 0.871 0.528 0.580
Po 0.057 0.351 0.243
Po 0.585 0.926 0.430
Po 0.923 0.422 0.418
Po 0.216 0.911 0.240
Po 0.425 0.365 0.433
Po 0.720 0.856 0.255
Po 0.771 0.681 0.919
Po 0.275 0.266 0.091
Po 0.770 0.750 0.092
Po 0.776 0.241 0.912
Po 0.274 0.707 0.091
Po 0.289 0.186 0.918
As 0.303 0.781 0.672
As 0.924 0.829 0.668
As 0.142 0.118 0.333
As 0.503 0.159 0.340
As 0.715 0.447 0.005
As 0.336 0.495 0.001
K has 6 to 8 Po at 3.53–4.20 Å; As has 2 Po at 2.71–2.80 Å; As–As contacts of 2.45–2.46 Å; Po–Po contacts of 3.20–3.21 Å.
Volume 39.01 Å³/atom. Energy +10.7 meV/atom.
By those neighbours, the K polyhedra share corners and edges with one another and form a three-dimensional network; no two As share an anion. All the bonds between cations and anions together form a three-dimensional network.

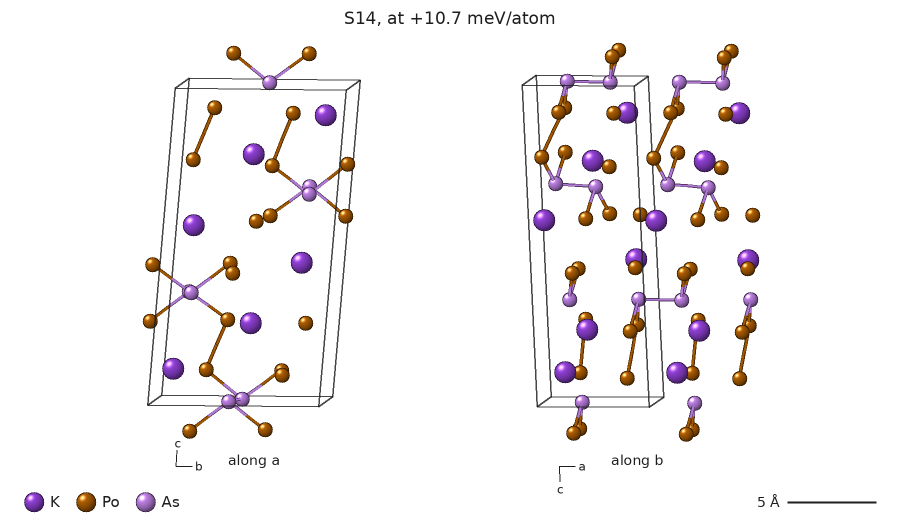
S14, at +10.7 meV/atom, seen along a (left) and along b (right), with its conventional cell outlined. The bonds of K are left out.

S15, with 10 atoms in the cell that was calculated:
P1; a 6.495, b 7.529, c 8.802, α 106.3, β 95.7, γ 107.7
K 0.076 0.497 0.004
K 0.959 0.786 0.612
Po 0.639 0.638 0.189
Po 0.404 0.604 0.690
Po 0.577 0.257 0.346
Po 0.493 0.218 0.831
Po 0.047 0.238 0.308
Po 0.499 0.932 0.498
As 0.839 0.907 0.044
As 0.470 0.924 0.972
K has 6 or 7 Po at 3.55–4.07 Å; As has 2 Po at 2.74–2.82 Å; As–As contacts of 2.47 Å; Po–Po contacts of 3.05–3.15 Å.
Volume 38.54 Å³/atom. Energy +11.3 meV/atom.
By those neighbours, the K polyhedra share corners and edges with one another and form a three-dimensional network; no two As share an anion. All the bonds between cations and anions together form a three-dimensional network.

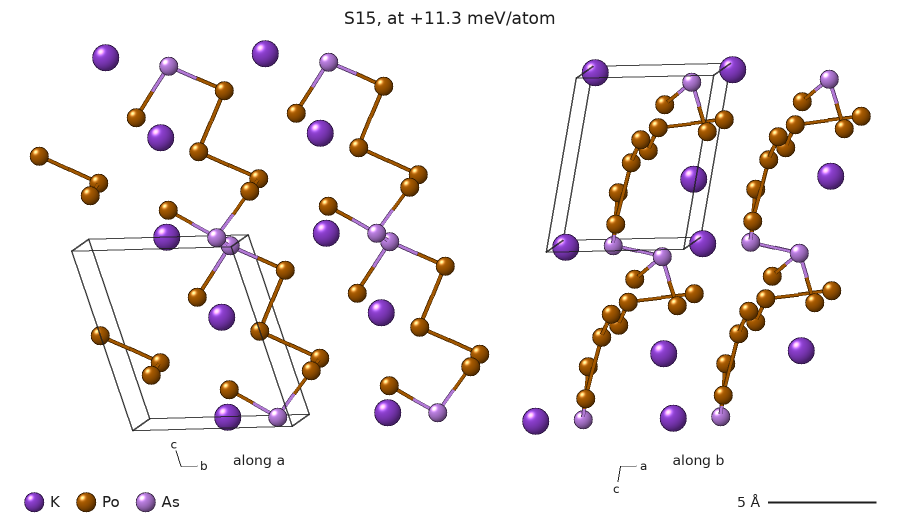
S15, at +11.3 meV/atom, seen along a (left) and along b (right), with its conventional cell outlined. The bonds of K are left out.

S16, with 10 atoms in the cell that was calculated:
P1; a 6.557, b 7.636, c 8.986, α 70.8, β 78.7, γ 65.7
K 0.207 0.432 0.013
K 0.147 0.791 0.413
Po 0.663 0.626 0.834
Po 0.744 0.609 0.295
Po 0.308 0.266 0.660
Po 0.753 0.238 0.148
Po 0.819 0.241 0.667
Po 0.558 0.941 0.493
As 0.548 0.894 0.018
As 0.886 0.975 0.964
K has 6 Po at 3.55–3.90 Å; As has 2 Po at 2.76–2.83 Å; As–As contacts of 2.45 Å; Po–Po contacts of 3.05–3.20 Å.
Volume 38.63 Å³/atom. Energy +11.6 meV/atom.
By those neighbours, the K polyhedra share corners and edges with one another and form a three-dimensional network; no two As share an anion. All the bonds between cations and anions together form a three-dimensional network.

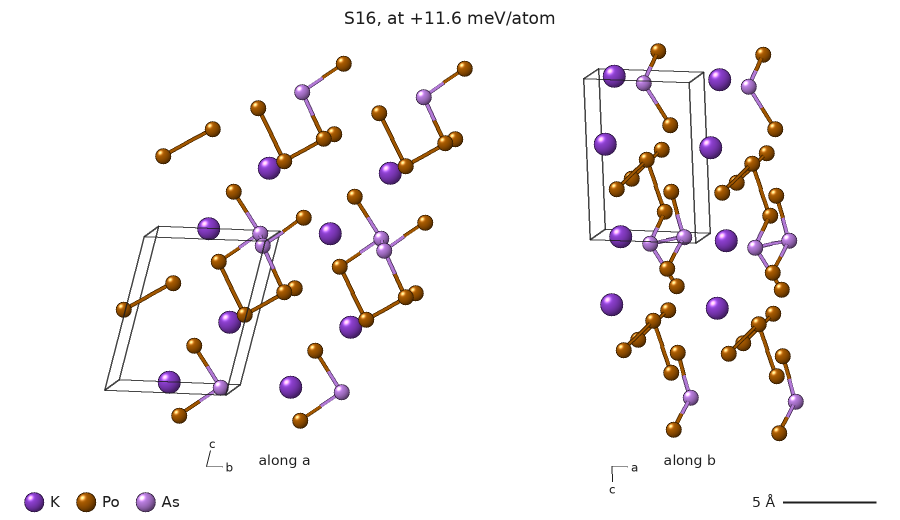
S16, at +11.6 meV/atom, seen along a (left) and along b (right), with its conventional cell outlined. The bonds of K are left out.

S17, with 10 atoms in the cell that was calculated:
P1; a 6.829, b 6.843, c 9.601, α 107.7, β 92.6, γ 112.5
K 0.582 0.270 0.684
K 0.553 0.809 0.272
Po 0.959 0.931 0.607
Po 0.145 0.095 0.338
Po 0.539 0.012 0.965
Po 0.922 0.503 0.149
Po 0.199 0.520 0.781
Po 0.224 0.213 0.054
As 0.869 0.497 0.429
As 0.235 0.543 0.503
K has 6 or 7 Po at 3.61–4.03 Å; As has 2 Po at 2.74–2.79 Å; As–As contacts of 2.44 Å; Po–Po contacts of 3.00–3.14 Å.
Volume 38.84 Å³/atom. Energy +11.7 meV/atom.
By those neighbours, the K polyhedra share corners and edges with one another and form sheets; no two As share an anion. All the bonds between cations and anions together form sheets.

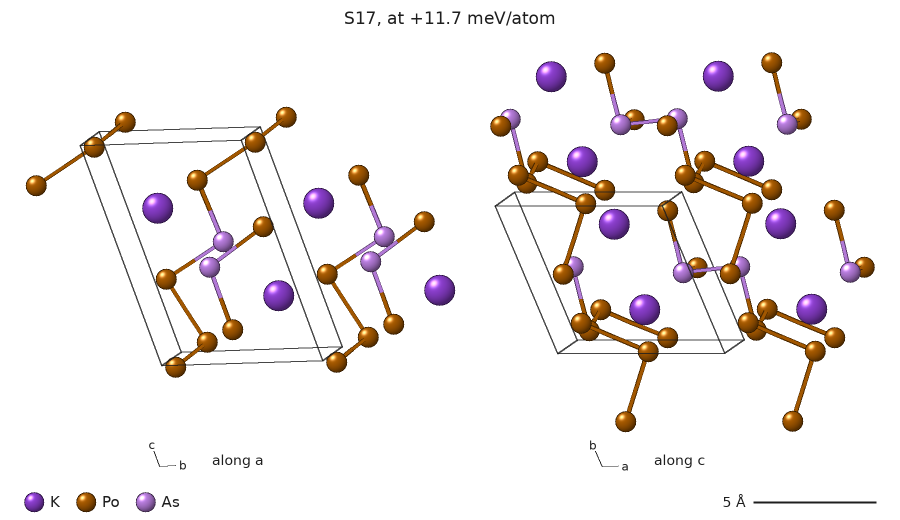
S17, at +11.7 meV/atom, seen along a (left) and along c (right), with its conventional cell outlined. The bonds of K are left out.

S18, with 60 atoms in the cell that was calculated:
P1; a 10.138, b 12.938, c 18.107, α 89.6, β 85.6, γ 86.2
K 0.168 0.877 0.115
K 0.234 0.921 0.567
K 0.822 0.566 0.434
K 0.891 0.603 0.888
K 0.496 0.704 0.768
K 0.561 0.784 0.233
K 0.154 0.387 0.126
K 0.234 0.423 0.566
K 0.821 0.064 0.436
K 0.901 0.098 0.875
K 0.494 0.215 0.771
K 0.564 0.272 0.233
Po 0.989 0.805 0.428
Po 0.400 0.534 0.247
Po 0.903 0.859 0.254
Po 0.424 0.745 0.427
Po 0.963 0.606 0.241
Po 0.475 0.496 0.420
Po 0.657 0.952 0.755
Po 0.068 0.681 0.572
Po 0.582 0.989 0.582
Po 0.093 0.879 0.760
Po 0.633 0.739 0.575
Po 0.154 0.626 0.747
Po 0.327 0.615 0.086
Po 0.730 0.866 0.915
Po 0.247 0.606 0.913
Po 0.761 0.630 0.088
Po 0.294 0.852 0.914
Po 0.812 0.877 0.087
Po 0.983 0.307 0.431
Po 0.379 0.040 0.239
Po 0.893 0.360 0.261
Po 0.420 0.244 0.426
Po 0.944 0.107 0.244
Po 0.469 0.997 0.414
Po 0.677 0.448 0.762
Po 0.072 0.179 0.571
Po 0.588 0.488 0.587
Po 0.112 0.377 0.758
Po 0.635 0.240 0.577
Po 0.164 0.125 0.741
Po 0.307 0.125 0.081
Po 0.741 0.359 0.921
Po 0.252 0.101 0.907
Po 0.772 0.132 0.078
Po 0.282 0.350 0.924
Po 0.804 0.382 0.094
As 0.212 0.764 0.338
As 0.171 0.580 0.333
As 0.886 0.905 0.668
As 0.845 0.721 0.663
As 0.551 0.646 0.997
As 0.505 0.835 0.004
As 0.205 0.268 0.339
As 0.159 0.085 0.332
As 0.897 0.401 0.670
As 0.851 0.218 0.663
As 0.611 0.188 0.965
As 0.444 0.294 0.037
K has 7 or 8 Po at 3.49–4.38 Å (uncounted ones from 4.45); As has 2 Po at 2.71–2.80 Å; As–As contacts of 2.41–2.46 Å; Po–Po contacts of 3.17–3.23 Å.
Volume 39.38 Å³/atom. Energy +11.7 meV/atom.
By those neighbours, the K polyhedra share corners and edges with one another and form a three-dimensional network; no two As share an anion. All the bonds between cations and anions together form a three-dimensional network.

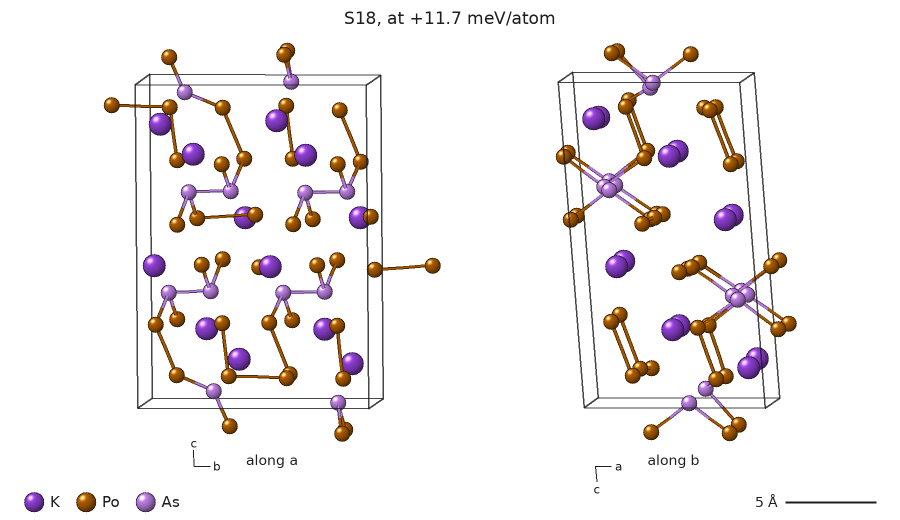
S18, at +11.7 meV/atom, seen along a (left) and along b (right), with its conventional cell outlined. The bonds of K are left out.

S19, with 40 atoms in the cell that was calculated:
P1; a 9.873, b 12.730, c 13.397, α 78.8, β 70.2, γ 83.9
K 0.334 0.708 0.345
K 0.400 0.715 0.866
K 0.084 0.208 0.595
K 0.150 0.215 0.116
K 0.833 0.708 0.845
K 0.901 0.714 0.366
K 0.581 0.209 0.096
K 0.651 0.215 0.616
Po 0.526 0.520 0.074
Po 0.176 0.922 0.156
Po 0.346 0.723 0.608
Po 0.087 0.532 0.052
Po 0.600 0.901 0.173
Po 0.075 0.879 0.974
Po 0.276 0.019 0.325
Po 0.926 0.421 0.406
Po 0.096 0.224 0.858
Po 0.837 0.031 0.302
Po 0.350 0.401 0.423
Po 0.825 0.379 0.224
Po 0.026 0.519 0.575
Po 0.676 0.921 0.656
Po 0.846 0.724 0.108
Po 0.587 0.531 0.552
Po 0.100 0.900 0.674
Po 0.575 0.878 0.474
Po 0.777 0.019 0.824
Po 0.425 0.422 0.906
Po 0.596 0.224 0.358
Po 0.338 0.032 0.802
Po 0.849 0.400 0.924
Po 0.325 0.379 0.724
As 0.240 0.560 0.181
As 0.462 0.879 0.034
As 0.990 0.060 0.432
As 0.211 0.379 0.284
As 0.740 0.560 0.681
As 0.961 0.878 0.534
As 0.490 0.060 0.931
As 0.711 0.379 0.784
K has 7 Po at 3.61–4.33 Å; As has 2 Po at 2.73–2.80 Å; As–As contacts of 2.44 Å; Po–Po contacts of 3.01–3.15 Å.
Volume 38.81 Å³/atom. Energy +11.8 meV/atom.

S20, with 10 atoms in the cell that was calculated:
P1; a 6.493, b 7.232, c 9.747, α 100.2, β 100.1, γ 114.0
K 0.393 0.949 0.407
K 0.520 0.051 0.872
Po 0.973 0.145 0.380
Po 0.939 0.910 0.635
Po 0.996 0.449 0.156
Po 0.395 0.514 0.831
Po 0.527 0.500 0.196
Po 0.943 0.596 0.869
As 0.295 0.534 0.546
As 0.634 0.504 0.487
K has 6 or 8 Po at 3.52–4.17 Å; As has 2 Po at 2.70–2.80 Å; As–As contacts of 2.45 Å; Po–Po contacts of 3.18 Å.
Volume 39.56 Å³/atom. Energy +12.1 meV/atom.

S21, with 30 atoms in the cell that was calculated:
P1; a 6.950, b 12.312, c 14.339, α 89.9, β 87.5, γ 76.6
K 0.604 0.434 0.312
K 0.726 0.195 0.997
K 0.015 0.091 0.633
K 0.046 0.857 0.332
K 0.287 0.770 0.974
K 0.315 0.538 0.677
Po 0.370 0.495 0.084
Po 0.959 0.136 0.227
Po 0.000 0.580 0.249
Po 0.206 0.243 0.901
Po 0.125 0.388 0.408
Po 0.325 0.051 0.060
Po 0.708 0.161 0.420
Po 0.301 0.800 0.555
Po 0.354 0.259 0.582
Po 0.531 0.914 0.237
Po 0.518 0.065 0.737
Po 0.638 0.714 0.391
Po 0.025 0.830 0.754
Po 0.621 0.469 0.890
Po 0.689 0.917 0.918
Po 0.810 0.565 0.572
Po 0.800 0.717 0.071
Po 0.973 0.371 0.727
As 0.065 0.405 0.038
As 0.266 0.226 0.270
As 0.397 0.073 0.376
As 0.740 0.891 0.628
As 0.589 0.741 0.679
As 0.934 0.557 0.932
K has 7 or 8 Po at 3.53–4.30 Å; As has 2 Po at 2.71–2.79 Å; As–As contacts of 2.43–2.45 Å; Po–Po contacts of 3.19–3.23 Å.
Volume 39.75 Å³/atom. Energy +12.1 meV/atom.

S22, with 40 atoms in the cell that was calculated:
P1; a 9.917, b 12.731, c 13.407, α 80.1, β 70.0, γ 83.6
K 0.512 0.641 0.307
K 0.408 0.708 0.860
K 0.073 0.205 0.601
K 0.145 0.214 0.118
K 0.846 0.707 0.844
K 0.952 0.713 0.359
K 0.574 0.210 0.099
K 0.653 0.208 0.614
Po 0.524 0.516 0.076
Po 0.186 0.923 0.152
Po 0.356 0.722 0.594
Po 0.086 0.533 0.062
Po 0.602 0.909 0.170
Po 0.089 0.881 0.966
Po 0.278 0.022 0.322
Po 0.925 0.421 0.412
Po 0.095 0.220 0.861
Po 0.845 0.029 0.299
Po 0.342 0.389 0.432
Po 0.820 0.382 0.230
Po 0.020 0.514 0.587
Po 0.683 0.915 0.651
Po 0.857 0.730 0.109
Po 0.587 0.521 0.562
Po 0.110 0.899 0.666
Po 0.592 0.868 0.464
Po 0.781 0.015 0.819
Po 0.420 0.416 0.908
Po 0.599 0.221 0.358
Po 0.341 0.028 0.801
Po 0.846 0.395 0.929
Po 0.323 0.372 0.727
As 0.241 0.558 0.191
As 0.470 0.878 0.030
As 0.992 0.061 0.430
As 0.209 0.376 0.287
As 0.736 0.552 0.693
As 0.969 0.880 0.528
As 0.496 0.057 0.929
As 0.708 0.371 0.790
K has 6 to 8 Po at 3.60–4.41 Å (uncounted ones from 4.33); As has 2 Po at 2.72–2.79 Å; As–As contacts of 2.43–2.44 Å; Po–Po contacts of 3.00–3.23 Å.
Volume 39.11 Å³/atom. Energy +12.4 meV/atom.

S23, with 30 atoms in the cell that was calculated:
P1; a 6.484, b 10.126, c 18.351, α 86.0, β 85.0, γ 88.2
K 0.348 0.876 0.888
K 0.152 0.765 0.436
K 0.864 0.167 0.559
K 0.642 0.058 0.106
K 0.628 0.492 0.230
K 0.389 0.440 0.763
Po 0.370 0.005 0.570
Po 0.880 0.615 0.752
Po 0.226 0.100 0.737
Po 0.486 0.573 0.570
Po 0.730 0.051 0.749
Po 0.976 0.521 0.579
Po 0.136 0.318 0.243
Po 0.644 0.927 0.424
Po 0.039 0.411 0.416
Po 0.277 0.881 0.246
Po 0.530 0.359 0.424
Po 0.782 0.833 0.256
Po 0.829 0.656 0.922
Po 0.167 0.277 0.071
Po 0.858 0.731 0.091
Po 0.645 0.217 0.913
Po 0.356 0.718 0.082
Po 0.143 0.205 0.902
As 0.432 0.784 0.659
As 0.797 0.835 0.663
As 0.214 0.098 0.332
As 0.580 0.148 0.335
As 0.554 0.368 0.032
As 0.441 0.565 0.962
K has 6 to 8 Po at 3.57–4.25 Å; As has 2 Po at 2.72–2.79 Å; As–As contacts of 2.42–2.45 Å; Po–Po contacts of 3.17–3.22 Å.
Volume 39.90 Å³/atom. Energy +12.5 meV/atom.

S24, with 20 atoms in the cell that was calculated:
P1; a 6.506, b 9.771, c 13.218, α 72.7, β 85.2, γ 77.5
K 0.047 0.286 0.004
K 0.430 0.829 0.443
K 0.548 0.286 0.504
K 0.931 0.828 0.943
Po 0.024 0.430 0.415
Po 0.458 0.679 0.033
Po 0.182 0.189 0.277
Po 0.808 0.876 0.206
Po 0.672 0.232 0.242
Po 0.297 0.921 0.169
Po 0.522 0.430 0.915
Po 0.956 0.679 0.532
Po 0.679 0.188 0.778
Po 0.305 0.876 0.705
Po 0.170 0.232 0.742
Po 0.794 0.920 0.669
As 0.920 0.581 0.210
As 0.565 0.528 0.236
As 0.417 0.580 0.710
As 0.062 0.527 0.736
K has 6 Po at 3.55–3.81 Å; As has 2 Po at 2.72–2.80 Å; As–As contacts of 2.45 Å; Po–Po contacts of 3.19–3.20 Å.
Volume 39.15 Å³/atom. Energy +12.5 meV/atom.

S25, with 30 atoms in the cell that was calculated:
P1; a 6.471, b 7.022, c 27.641, α 86.7, β 85.8, γ 70.8
K 0.914 0.840 0.916
K 0.880 0.784 0.735
K 0.358 0.501 0.583
K 0.528 0.437 0.400
K 0.061 0.158 0.242
K 0.329 0.115 0.067
Po 0.350 0.021 0.857
Po 0.443 0.604 0.792
Po 0.249 0.330 0.941
Po 0.072 0.242 0.713
Po 0.724 0.381 0.935
Po 0.547 0.295 0.706
Po 0.828 0.632 0.532
Po 0.054 0.311 0.451
Po 0.695 0.990 0.613
Po 0.686 0.898 0.385
Po 0.183 0.045 0.597
Po 0.172 0.947 0.368
Po 0.536 0.294 0.194
Po 0.851 0.989 0.120
Po 0.317 0.649 0.281
Po 0.616 0.564 0.051
Po 0.797 0.707 0.266
Po 0.094 0.641 0.038
As 0.819 0.483 0.839
As 0.975 0.144 0.809
As 0.621 0.987 0.484
As 0.255 0.953 0.498
As 0.514 0.652 0.148
As 0.883 0.631 0.168
K has 6 to 8 Po at 3.55–4.25 Å; As has 2 Po at 2.71–2.81 Å; As–As contacts of 2.44–2.46 Å; Po–Po contacts of 3.16–3.21 Å.
Volume 39.41 Å³/atom. Energy +12.6 meV/atom.

S26, with 30 atoms in the cell that was calculated:
P1; a 6.480, b 12.974, c 14.045, α 94.5, β 94.3, γ 94.2
K 0.864 0.198 0.063
K 0.133 0.809 0.944
K 0.206 0.510 0.725
K 0.481 0.162 0.619
K 0.515 0.849 0.389
K 0.789 0.501 0.283
Po 0.728 0.557 0.832
Po 0.267 0.452 0.174
Po 0.756 0.300 0.840
Po 0.728 0.708 0.123
Po 0.268 0.302 0.884
Po 0.241 0.708 0.169
Po 0.039 0.884 0.501
Po 0.625 0.795 0.837
Po 0.002 0.629 0.513
Po 0.195 0.034 0.796
Po 0.506 0.640 0.547
Po 0.705 0.049 0.831
Po 0.373 0.214 0.170
Po 0.958 0.125 0.506
Po 0.293 0.960 0.177
Po 0.494 0.369 0.460
Po 0.804 0.976 0.212
Po 0.998 0.380 0.495
As 0.688 0.515 0.017
As 0.308 0.495 0.990
As 0.156 0.843 0.684
As 0.524 0.835 0.652
As 0.475 0.176 0.355
As 0.843 0.168 0.323
K has 6 or 7 Po at 3.51–4.32 Å (uncounted ones from 4.33); As has 2 Po at 2.71–2.82 Å; As–As contacts of 2.46–2.47 Å; Po–Po contacts of 3.20–3.22 Å.
Volume 39.01 Å³/atom. Energy +12.7 meV/atom.

S55, with 20 atoms in the cell that was calculated:
P1; a 7.522, b 10.022, c 12.084, α 77.2, β 84.6, γ 79.3
K 0.657 0.770 0.999
K 0.145 0.776 0.497
K 0.343 0.230 0.001
K 0.856 0.224 0.503
Po 0.183 0.365 0.260
Po 0.028 0.075 0.236
Po 0.472 0.925 0.265
Po 0.816 0.634 0.741
Po 0.972 0.926 0.764
Po 0.528 0.073 0.736
Po 0.586 0.218 0.259
Po 0.748 0.516 0.263
Po 0.303 0.662 0.227
Po 0.412 0.781 0.742
Po 0.251 0.485 0.737
Po 0.697 0.337 0.773
As 0.801 0.753 0.330
As 0.980 0.841 0.162
As 0.201 0.248 0.670
As 0.022 0.161 0.837
K has 7 Po at 3.64–3.95 Å; As has 2 Po at 2.77–2.81 Å; As–As contacts of 2.41 Å; Po–Po contacts of 3.11–3.20 Å.
Volume 43.58 Å³/atom. Energy +15.5 meV/atom.
By those neighbours, the K polyhedra share corners and edges with one another and form a three-dimensional network; no two As share an anion. All the bonds between cations and anions together form a three-dimensional network.

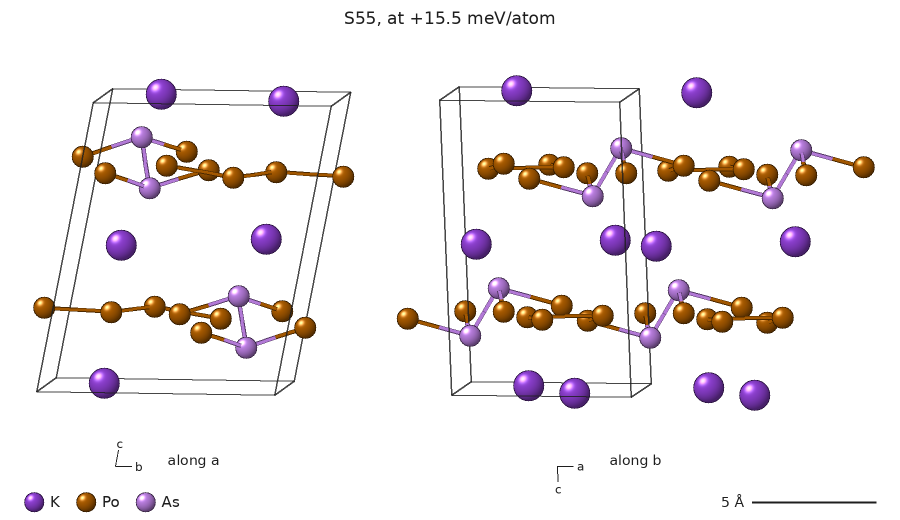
S55, at +15.5 meV/atom, seen along a (left) and along b (right), with its conventional cell outlined. The bonds of K are left out.

S227, with 20 atoms in the cell that was calculated:
P1; a 7.501, b 10.073, c 11.934, α 86.6, β 89.8, γ 79.4
K 0.921 0.606 0.991
K 0.687 0.063 0.508
K 0.253 0.160 0.004
K 0.370 0.504 0.499
Po 0.100 0.406 0.251
Po 0.942 0.107 0.240
Po 0.385 0.961 0.275
Po 0.371 0.972 0.748
Po 0.526 0.270 0.762
Po 0.076 0.412 0.731
Po 0.507 0.260 0.249
Po 0.663 0.553 0.257
Po 0.219 0.702 0.228
Po 0.968 0.120 0.751
Po 0.805 0.820 0.738
Po 0.250 0.683 0.760
As 0.720 0.795 0.337
As 0.875 0.863 0.173
As 0.743 0.576 0.664
As 0.579 0.519 0.829
K has 6 to 8 Po at 3.57–4.07 Å; As has 2 Po at 2.77–2.84 Å; As–As contacts of 2.40–2.41 Å; Po–Po contacts of 3.12–3.19 Å.
Volume 44.23 Å³/atom. Energy +24.1 meV/atom.
By those neighbours, the K polyhedra share corners and edges with one another and form a three-dimensional network; no two As share an anion. All the bonds between cations and anions together form a three-dimensional network.

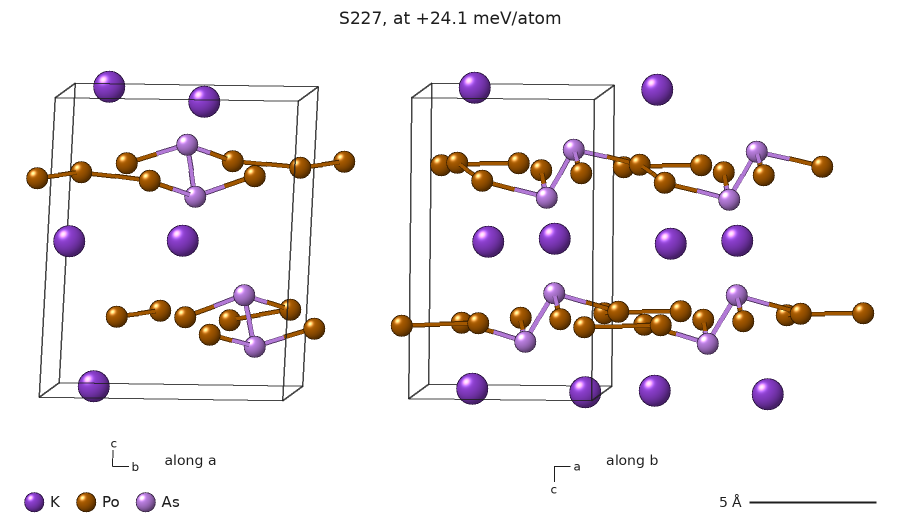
S227, at +24.1 meV/atom, seen along a (left) and along b (right), with its conventional cell outlined. The bonds of K are left out.

The lowest state's formation energy from the elements is -0.348 eV per atom. It lies at +50.1 meV/atom against the lowest mixture of the competing phases that were tried. At 0 K in this potential, KAsPo3 is unstable against decomposition into Po, As and K2Po5. In this potential, at 100, 200, 300 and 450 K KAsPo3 is unstable, and would split into As, K2Po5 and Po; at 600 K it is unstable, and would split into K2Po5, KAs15 and Po; at 750 and 900 K it is unstable, and would split into KAs15, KPo2 and Po.
